# Powder patterns and thermal motion: K4TaNbVSbO12, polymorph S14

DFT here is VASP in r²SCAN+rVV10.

The nominal charges in K4TaNbVSbO12 are K +1, Ta +5, Nb +5, V +5, Sb +5 and O -2.

The phonons here are calculated in the learned interatomic potential that was used for the structure search.

A powder pattern is how a laboratory would recognise the phase. The lines' places follow from the cell by Bragg's law, λ = 2d sin θ, and their strengths from the structure factor F = Σ f·exp(−2π² g·U·g)·exp(2πi g·r), summed over the atoms. Here g is the reciprocal vector of length 1/d, r an atom's place, U its tensor of mean square displacements, and f its scattering strength. For X-rays f starts at the atomic number and falls with sin θ/λ, and for neutrons it's a fixed length, which doesn't grow with the atomic number. Both come from standard tables for neutral, natural atoms. The wavelength is set to λ = 1.5406 Å (copper Kα₁) throughout.

Polymorph S14's values are those of ordering S39 (Cm, 60 atoms) alone. It stands for 100% of the weight at 300 K, which is its own and that of any other orderings that weren't calculated and are assigned to it. It is periodic, so disorder among the sites isn't included.

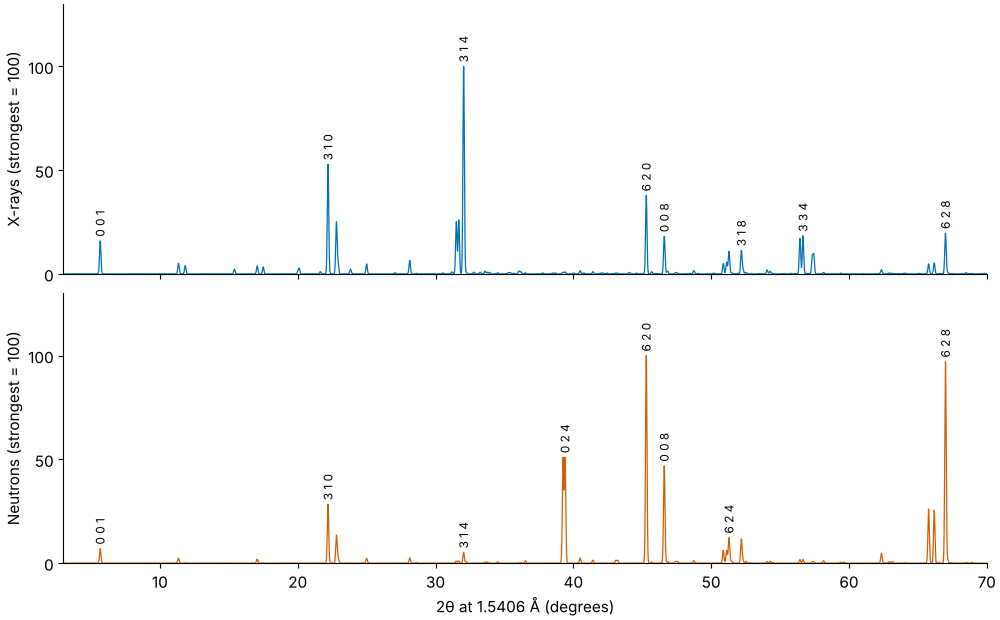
The calculated powder pattern of S14, for X-rays (top) and neutrons (bottom). Lines are given a full width of 0.12°, and some strong peaks are labelled, in the conventional cell of S14, by the reflection that adds the most at their top.

## Polymorph S14

DFT's static cell, in Cm, has a = 16.946, b = 5.617 and c = 15.573 Å, with α = 90.0°, β = 90.0° and γ = 90.0°. The thermal strain comes from the learned potential's phonons in twelve strained cells. To first order it is the elastic compliance times Σ E·γ/V, where E is a mode's energy with its zero-point part, γ its Grüneisen tensor and V the volume. At 300 K that gives 0.45%, 0.46% and 0.05% along a, b and c. The cell then has a = 17.023, b = 5.643 and c = 15.582 Å, with α = 90.0°, β = 90.0° and γ = 90.0°, which is 1.0% larger in volume. The fractional coordinates are left as DFT's.

### Thermal motion

An atom of mass m has U = Σ E·e·e*/(m·ω²), averaged over the mesh's wave vectors and summed over the branches, where E is a mode's energy with its zero-point part and e the atom's part of its eigenvector. These come from the learned potential's harmonic phonons, on a mesh of 10×6×4. A finite mesh misses a little of the longest waves' motion. At 300 K the distinct sites have the following, in Å², with B = 8π²U for the mean.

| Element and Wyckoff letter | x | y | z | Least U | Middle | Greatest | Mean U | B |
| --- | --- | --- | --- | --- | --- | --- | --- | --- |
| O a | 0.3331 | 0.0000 | 0.9956 | 0.0029 | 0.0072 | 0.0073 | 0.0058 | 0.46 |
| O b | 0.4166 | 0.7485 | 0.8680 | 0.0030 | 0.0069 | 0.0074 | 0.0058 | 0.46 |
| O a | 0.0038 | 0.0000 | 0.7402 | 0.0032 | 0.0079 | 0.0084 | 0.0065 | 0.51 |
| O b | 0.4189 | 0.7343 | 0.6234 | 0.0063 | 0.0068 | 0.0087 | 0.0073 | 0.57 |
| O a | 0.0015 | 0.0000 | 0.5063 | 0.0056 | 0.0072 | 0.0074 | 0.0067 | 0.53 |
| O b | 0.2496 | 0.2499 | 0.3777 | 0.0029 | 0.0069 | 0.0073 | 0.0057 | 0.45 |
| O a | 0.3337 | 0.0000 | 0.2506 | 0.0028 | 0.0073 | 0.0075 | 0.0058 | 0.46 |
| O b | 0.2500 | 0.2494 | 0.1232 | 0.0030 | 0.0071 | 0.0072 | 0.0057 | 0.45 |
| O a | 0.1666 | 0.5000 | 0.9958 | 0.0037 | 0.0070 | 0.0071 | 0.0059 | 0.47 |
| O b | 0.2494 | 0.2497 | 0.8683 | 0.0037 | 0.0066 | 0.0071 | 0.0058 | 0.46 |
| O a | 0.3352 | 0.0000 | 0.7413 | 0.0043 | 0.0073 | 0.0074 | 0.0063 | 0.50 |
| O b | 0.2531 | 0.2332 | 0.6231 | 0.0060 | 0.0066 | 0.0086 | 0.0070 | 0.56 |
| O a | 0.3358 | 0.0000 | 0.5048 | 0.0036 | 0.0071 | 0.0075 | 0.0061 | 0.48 |
| O b | 0.0830 | 0.7489 | 0.3785 | 0.0030 | 0.0069 | 0.0076 | 0.0059 | 0.46 |
| O a | 0.1662 | 0.5000 | 0.2509 | 0.0029 | 0.0073 | 0.0074 | 0.0059 | 0.46 |
| O b | 0.0831 | 0.7502 | 0.1230 | 0.0038 | 0.0068 | 0.0068 | 0.0058 | 0.46 |
| O a | 0.0003 | 0.0000 | 0.9953 | 0.0029 | 0.0073 | 0.0075 | 0.0059 | 0.46 |
| O b | 0.0830 | 0.7497 | 0.8683 | 0.0029 | 0.0069 | 0.0074 | 0.0057 | 0.45 |
| O a | 0.1689 | 0.5000 | 0.7401 | 0.0037 | 0.0070 | 0.0076 | 0.0061 | 0.48 |
| O b | 0.0858 | 0.7335 | 0.6227 | 0.0061 | 0.0068 | 0.0089 | 0.0072 | 0.57 |
| O a | 0.1708 | 0.5000 | 0.5059 | 0.0032 | 0.0078 | 0.0086 | 0.0065 | 0.51 |
| O b | 0.4163 | 0.7490 | 0.3777 | 0.0036 | 0.0066 | 0.0070 | 0.0057 | 0.45 |
| O a | 0.0001 | 0.0000 | 0.2501 | 0.0040 | 0.0070 | 0.0070 | 0.0060 | 0.47 |
| O b | 0.4166 | 0.7504 | 0.1231 | 0.0029 | 0.0072 | 0.0072 | 0.0058 | 0.45 |
| K a | 0.4997 | 0.0000 | 0.9956 | 0.0066 | 0.0066 | 0.0069 | 0.0067 | 0.53 |
| K a | 0.1627 | 0.0000 | 0.7424 | 0.0059 | 0.0068 | 0.0073 | 0.0067 | 0.53 |
| K a | 0.1619 | 0.0000 | 0.5035 | 0.0059 | 0.0069 | 0.0075 | 0.0068 | 0.53 |
| K a | 0.1658 | 0.0000 | 0.2502 | 0.0065 | 0.0067 | 0.0069 | 0.0067 | 0.53 |
| K a | 0.3329 | 0.5000 | 0.9954 | 0.0066 | 0.0067 | 0.0068 | 0.0067 | 0.53 |
| K a | 0.4954 | 0.0000 | 0.7427 | 0.0059 | 0.0070 | 0.0072 | 0.0067 | 0.53 |
| K a | 0.4953 | 0.0000 | 0.5031 | 0.0058 | 0.0071 | 0.0074 | 0.0067 | 0.53 |
| K a | 0.0001 | 0.5000 | 0.2506 | 0.0066 | 0.0066 | 0.0068 | 0.0067 | 0.53 |
| K a | 0.1667 | 0.0000 | 0.9959 | 0.0065 | 0.0066 | 0.0069 | 0.0066 | 0.52 |
| K a | 0.3288 | 0.5000 | 0.7432 | 0.0057 | 0.0069 | 0.0075 | 0.0067 | 0.53 |
| K a | 0.3294 | 0.5000 | 0.5033 | 0.0060 | 0.0068 | 0.0071 | 0.0066 | 0.52 |
| K a | 0.3331 | 0.5000 | 0.2502 | 0.0065 | 0.0066 | 0.0069 | 0.0067 | 0.53 |
| V a | 0.4799 | 0.5000 | 0.6237 | 0.0034 | 0.0051 | 0.0066 | 0.0051 | 0.40 |
| V a | 0.3140 | 0.0000 | 0.6227 | 0.0039 | 0.0051 | 0.0055 | 0.0048 | 0.38 |
| V a | 0.1467 | 0.5000 | 0.6223 | 0.0033 | 0.0044 | 0.0055 | 0.0044 | 0.35 |
| Nb a | 0.3330 | 0.0000 | 0.8680 | 0.0030 | 0.0032 | 0.0039 | 0.0033 | 0.26 |
| Nb a | 0.1668 | 0.5000 | 0.1231 | 0.0030 | 0.0034 | 0.0035 | 0.0033 | 0.26 |
| Nb a | 0.4992 | 0.5000 | 0.3783 | 0.0029 | 0.0030 | 0.0073 | 0.0044 | 0.35 |
| Sb a | 0.4998 | 0.5000 | 0.8680 | 0.0022 | 0.0022 | 0.0029 | 0.0025 | 0.19 |
| Sb a | 0.3334 | 0.0000 | 0.1231 | 0.0022 | 0.0023 | 0.0023 | 0.0023 | 0.18 |
| Sb a | 0.1661 | 0.5000 | 0.3782 | 0.0022 | 0.0022 | 0.0024 | 0.0023 | 0.18 |
| Ta a | 0.3320 | 0.0000 | 0.3778 | 0.0027 | 0.0030 | 0.0034 | 0.0031 | 0.24 |
| Ta a | 0.1657 | 0.5000 | 0.8674 | 0.0028 | 0.0031 | 0.0038 | 0.0032 | 0.26 |
| Ta a | 0.4995 | 0.5000 | 0.1227 | 0.0028 | 0.0031 | 0.0046 | 0.0035 | 0.28 |

| T (K) | Mean U of O | Mean U of K | Mean U of V | Mean U of Nb | Mean U of Sb | Mean U of Ta |
| --- | --- | --- | --- | --- | --- | --- |
| 0 | 0.0031 | 0.0024 | 0.0015 | 0.0010 | 0.0007 | 0.0007 |
| 100 | 0.0035 | 0.0030 | 0.0021 | 0.0015 | 0.0010 | 0.0013 |
| 200 | 0.0047 | 0.0047 | 0.0034 | 0.0026 | 0.0016 | 0.0022 |
| 300 | 0.0061 | 0.0067 | 0.0048 | 0.0037 | 0.0023 | 0.0033 |
| 400 | 0.0077 | 0.0087 | 0.0062 | 0.0048 | 0.0031 | 0.0043 |
| 600 | 0.0111 | 0.0129 | 0.0092 | 0.0072 | 0.0045 | 0.0064 |
| 900 | 0.0163 | 0.0192 | 0.0136 | 0.0107 | 0.0067 | 0.0096 |

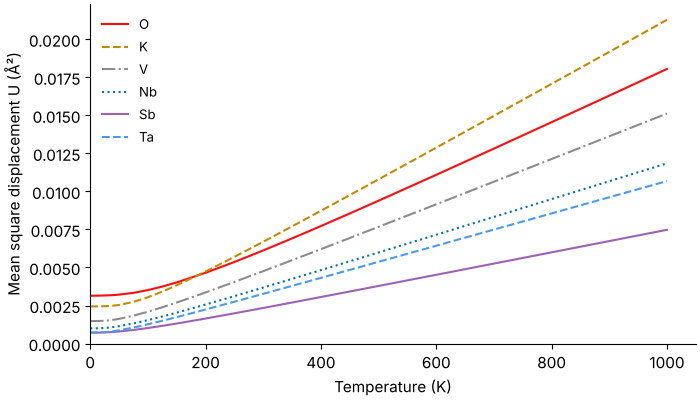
The harmonic mean square displacement along one direction in S14, averaged over directions and over each element's atoms. What remains at 0 K is zero-point motion.

### The strongest X-ray line, worked through

For 3 1 0, d = 4.0013 Å, so 2θ = 22.20° and sin θ/λ = 0.1250 per Å. Each element's sum is over its atoms in the calculated cell of 60, and holds their phases and thermal factors.

| Element | f (electrons) | Sum, real part | Imaginary part |
| --- | --- | --- | --- |
| O | 6.88 | 11.861 | −0.364 |
| K | 15.99 | −11.879 | 0.526 |
| V | 19.55 | 2.777 | −1.087 |
| Nb | 36.26 | 2.988 | −0.018 |
| Sb | 45.67 | 2.992 | −0.014 |
| Ta | 67.02 | 2.988 | −0.052 |

Adding f times each sum gives |F| = 391.7 electrons. The line's strength is |F|² times the number of equivalent reflections, 4, times the Lorentz and polarisation factor (1 + cos²2θ)/(sin²θ·cos θ) = 51.1. Neutrons have the same form without the factor 1 + cos²2θ.

### Lines

From 2θ = 3.1° to 70°, 85 distinct reflections reach 1% of the strongest for X-rays or for neutrons. Reflections that overlap are listed apart.

| h k l | d (Å) | 2θ (°) | Equivalents | X-ray F (electrons) | X-ray strength (strongest = 100) | Neutron F (fm) | Neutron strength (strongest = 100) |
| --- | --- | --- | --- | --- | --- | --- | --- |
| 0 0 1 | 15.5817 | 5.67 | 2 | 76.3 | 30.3 | 15.0 | 7.0 |
| 0 0 2 | 7.7909 | 11.35 | 2 | 86.6 | 9.7 | 17.4 | 2.4 |
| 2 0 1 | 7.4707 | 11.84 | 2 | 77.8 | 7.2 | 3.9 | 0.1 |
| 2 0 2 | 5.7477 | 15.40 | 2 | 53.0 | 1.9 | 2.6 | 0.0 |
| 2 0 −2 | 5.7461 | 15.41 | 2 | 59.0 | 2.4 | 3.0 | 0.0 |
| 0 0 3 | 5.1939 | 17.06 | 2 | 113.5 | 7.2 | 23.6 | 1.9 |
| 1 1 −1 | 5.0654 | 17.49 | 4 | 76.1 | 6.2 | 3.7 | 0.1 |
| 2 0 −3 | 4.4331 | 20.01 | 2 | 71.6 | 2.1 | 3.4 | 0.0 |
| 1 1 2 | 4.4141 | 20.10 | 4 | 57.4 | 2.6 | 3.0 | 0.0 |
| 1 1 −2 | 4.4137 | 20.10 | 4 | 51.8 | 2.1 | 2.5 | 0.0 |
| 4 0 −1 | 4.1051 | 21.63 | 2 | 75.0 | 1.9 | 3.9 | 0.0 |
| 3 1 0 | 4.0013 | 22.20 | 4 | 391.7 | 100.0 | 82.6 | 28.4 |
| 0 0 4 | 3.8954 | 22.81 | 2 | 391.1 | 47.1 | 82.3 | 13.4 |
| 3 1 1 | 3.8758 | 22.93 | 4 | 88.0 | 4.7 | 18.4 | 1.3 |
| 3 1 −1 | 3.8754 | 22.93 | 4 | 86.1 | 4.5 | 18.2 | 1.3 |
| 1 1 3 | 3.7290 | 23.84 | 4 | 71.0 | 2.8 | 3.5 | 0.0 |
| 3 1 2 | 3.5596 | 25.00 | 4 | 94.7 | 4.6 | 18.9 | 1.2 |
| 3 1 −2 | 3.5590 | 25.00 | 4 | 94.7 | 4.6 | 18.9 | 1.2 |
| 4 0 3 | 3.2923 | 27.06 | 2 | 69.2 | 1.0 | 4.1 | 0.0 |
| 3 1 3 | 3.1701 | 28.13 | 4 | 124.3 | 6.1 | 21.8 | 1.3 |
| 3 1 −3 | 3.1695 | 28.13 | 4 | 126.5 | 6.3 | 22.2 | 1.3 |
| 5 1 1 | 2.8656 | 31.19 | 4 | 75.2 | 1.8 | 3.9 | 0.0 |
| 6 0 0 | 2.8372 | 31.51 | 2 | 554.1 | 47.7 | 31.5 | 1.1 |
| 0 2 0 | 2.8216 | 31.69 | 2 | 566.1 | 49.2 | 32.1 | 1.1 |
| 3 1 4 | 2.7914 | 32.04 | 4 | 558.7 | 93.5 | 32.6 | 2.2 |
| 6 0 1 | 2.7914 | 32.04 | 2 | 101.5 | 1.5 | 19.3 | 0.4 |
| 6 0 −1 | 2.7912 | 32.04 | 2 | 97.9 | 1.4 | 18.8 | 0.4 |
| 3 1 −4 | 2.7909 | 32.04 | 4 | 558.1 | 93.3 | 32.5 | 2.2 |
| 0 2 1 | 2.7764 | 32.22 | 4 | 73.3 | 1.6 | 18.3 | 0.7 |
| 1 1 −5 | 2.6935 | 33.23 | 4 | 75.5 | 1.6 | 4.2 | 0.0 |
| 6 0 2 | 2.6662 | 33.59 | 2 | 97.9 | 1.3 | 17.1 | 0.3 |
| 6 0 −2 | 2.6657 | 33.59 | 2 | 97.7 | 1.3 | 17.1 | 0.3 |
| 0 2 2 | 2.6530 | 33.76 | 4 | 77.9 | 1.6 | 16.7 | 0.5 |
| 2 2 1 | 2.6396 | 33.93 | 4 | 72.4 | 1.4 | 3.8 | 0.0 |
| 0 0 6 | 2.5970 | 34.51 | 2 | 92.7 | 1.1 | 27.3 | 0.7 |
| 5 1 −3 | 2.5419 | 35.28 | 4 | 67.5 | 1.1 | 3.1 | 0.0 |
| 6 0 3 | 2.4902 | 36.04 | 2 | 105.0 | 1.3 | 10.1 | 0.1 |
| 6 0 −3 | 2.4896 | 36.05 | 2 | 108.0 | 1.4 | 10.5 | 0.1 |
| 0 2 3 | 2.4793 | 36.20 | 4 | 89.0 | 1.8 | 9.9 | 0.2 |
| 6 0 4 | 2.2937 | 39.25 | 2 | 92.6 | 0.8 | 188.3 | 25.2 |
| 6 0 −4 | 2.2931 | 39.26 | 2 | 91.0 | 0.8 | 188.3 | 25.2 |
| 0 2 4 | 2.2851 | 39.40 | 4 | 98.0 | 1.8 | 188.5 | 50.2 |
| 0 0 7 | 2.2260 | 40.49 | 2 | 181.0 | 2.9 | 60.6 | 2.5 |
| 3 1 6 | 2.1786 | 41.41 | 4 | 78.6 | 1.1 | 23.6 | 0.7 |
| 3 1 −6 | 2.1782 | 41.42 | 4 | 78.5 | 1.0 | 23.6 | 0.7 |
| 0 2 5 | 2.0916 | 43.22 | 4 | 65.1 | 0.7 | 33.9 | 1.4 |
| 6 2 0 | 2.0007 | 45.29 | 4 | 716.5 | 71.6 | 300.8 | 100.0 |
| 6 2 1 | 1.9844 | 45.68 | 4 | 88.1 | 1.1 | 17.1 | 0.3 |
| 0 0 8 | 1.9477 | 46.59 | 2 | 702.3 | 32.3 | 294.6 | 45.7 |
| 3 1 7 | 1.9454 | 46.65 | 4 | 128.3 | 2.1 | 35.0 | 1.3 |
| 3 1 −7 | 1.9451 | 46.66 | 4 | 129.5 | 2.2 | 35.1 | 1.3 |
| 6 2 2 | 1.9379 | 46.84 | 4 | 89.1 | 1.0 | 19.2 | 0.4 |
| 6 2 −2 | 1.9377 | 46.85 | 4 | 89.0 | 1.0 | 19.1 | 0.4 |
| 6 2 3 | 1.8671 | 48.73 | 4 | 107.4 | 1.4 | 24.1 | 0.6 |
| 6 2 −3 | 1.8668 | 48.74 | 4 | 110.3 | 1.4 | 24.6 | 0.6 |
| 9 1 0 | 1.7934 | 50.87 | 4 | 297.6 | 9.5 | 83.1 | 6.3 |
| 3 3 0 | 1.7855 | 51.12 | 4 | 315.3 | 10.5 | 82.4 | 6.1 |
| 9 1 1 | 1.7817 | 51.23 | 4 | 97.5 | 1.0 | 21.9 | 0.4 |
| 6 2 4 | 1.7798 | 51.29 | 4 | 307.0 | 9.9 | 81.6 | 6.0 |
| 6 2 −4 | 1.7795 | 51.30 | 4 | 306.3 | 9.9 | 81.5 | 5.9 |
| 6 0 7 | 1.7515 | 52.18 | 2 | 156.2 | 1.2 | 30.9 | 0.4 |
| 3 1 8 | 1.7514 | 52.18 | 4 | 305.4 | 9.4 | 78.6 | 5.4 |
| 3 1 −8 | 1.7511 | 52.19 | 4 | 304.7 | 9.4 | 78.5 | 5.4 |
| 6 0 −7 | 1.7511 | 52.20 | 2 | 159.2 | 1.3 | 31.4 | 0.4 |
| 9 1 2 | 1.7478 | 52.30 | 4 | 103.3 | 1.1 | 19.8 | 0.3 |
| 0 2 7 | 1.7476 | 52.31 | 4 | 142.3 | 2.0 | 30.6 | 0.8 |
| 9 1 −2 | 1.7476 | 52.31 | 4 | 103.2 | 1.1 | 19.8 | 0.3 |
| 9 1 3 | 1.6953 | 54.05 | 4 | 130.7 | 1.6 | 21.1 | 0.4 |
| 9 1 −3 | 1.6951 | 54.06 | 4 | 135.6 | 1.7 | 22.2 | 0.4 |
| 3 3 3 | 1.6886 | 54.28 | 4 | 104.2 | 1.0 | 23.4 | 0.4 |
| 3 3 −3 | 1.6885 | 54.29 | 4 | 105.9 | 1.0 | 23.6 | 0.5 |
| 9 1 4 | 1.6292 | 56.43 | 4 | 440.2 | 16.4 | 33.6 | 0.9 |
| 9 1 −4 | 1.6289 | 56.45 | 4 | 438.8 | 16.3 | 33.3 | 0.9 |
| 3 3 4 | 1.6232 | 56.66 | 4 | 455.8 | 17.4 | 33.2 | 0.8 |
| 3 3 −4 | 1.6231 | 56.67 | 4 | 455.4 | 17.4 | 33.3 | 0.8 |
| 6 0 8 | 1.6060 | 57.32 | 2 | 438.4 | 7.8 | 30.0 | 0.3 |
| 6 0 −8 | 1.6055 | 57.34 | 2 | 436.7 | 7.8 | 29.7 | 0.3 |
| 0 2 8 | 1.6029 | 57.44 | 4 | 446.7 | 16.2 | 30.4 | 0.7 |
| 6 2 7 | 1.4881 | 62.35 | 4 | 162.7 | 1.8 | 60.2 | 2.4 |
| 6 2 −7 | 1.4878 | 62.36 | 4 | 165.5 | 1.9 | 60.8 | 2.4 |
| 12 0 0 | 1.4186 | 65.78 | 2 | 551.3 | 9.2 | 292.1 | 26.1 |
| 0 4 0 | 1.4108 | 66.19 | 2 | 580.9 | 10.0 | 290.7 | 25.6 |
| 9 1 −7 | 1.3964 | 66.96 | 4 | 133.2 | 1.0 | 36.0 | 0.8 |
| 6 2 8 | 1.3957 | 66.99 | 4 | 556.2 | 17.9 | 285.6 | 48.6 |
| 6 2 −8 | 1.3954 | 67.01 | 4 | 554.7 | 17.8 | 285.3 | 48.5 |

## Limits

As a test, six supercells were drawn from the harmonic phonons' own distribution of displacements, with zero-point motion. This is the rms force that the harmonic constants miss in them, as a share of the whole, at the first of 100, 300 and 600 K where it passes 40%. The test's supercell is smaller than the phonons', and has harmonic constants of its own. A large share need not shift an element's mean frequency much.

| T (K) | All atoms of S14 | O | K | V | Nb | Sb | Ta |
| --- | --- | --- | --- | --- | --- | --- | --- |
| 300 | 32% | 28% | 19% | 32% | 55% | 25% | 37% |
| 600 | 45% | 42% | 27% | 37% | 63% | 30% | 58% |

Texture, absorption, anomalous scattering and diffuse scattering are left out. Each ordering is periodic, so lines that come only from its order would be weaker, broader or absent in a disordered sample. In S14 45% of the rms force at 600 K isn't harmonic, so its values at that temperature and above are rough. For Nb in S14 55% of the rms force isn't harmonic at 300 K, so that element's motion is rough from there. No separate long-range electric term is added to the phonons, so the splitting of longitudinal from transverse optical modes is missing at Γ and rough near it.
